# The electronic structure of Sr2CdSi6Pb3O18, state by state (part 3 of 3)

The nominal charges in Sr2CdSi6Pb3O18 are Sr +2, Cd +2, Si +4, Pb +2 and O -2. A search with a learned interatomic potential found its low states, of which a few were chosen to stand for the rest. The states were relaxed in DFT (VASP 6.6.1, r²SCAN+rVV10, PAW, a cutoff of 600 eV, no spin-orbit coupling and no U), keeping their symmetry. They were picked by the potential's energies, as the lowest states of the close polymorphs and of some unlike ones, with samples of the orderings, so some low states are left out. The relaxations used a coarser k-mesh than the final energies and bands. A structure is given by its space group, its conventional cell in Å and degrees, and one atom of each site, with its Wyckoff position and fractional coordinates. Wave vectors and meshes refer to the primitive cell that was calculated, which isn't always the one printed. An atom's neighbours are those within 1.2 times the distance of its nearest, with each distance scaled by the two atoms' covalent radii, and any within the sum of those radii.

F3-15, an ordering of polymorph F3, has 60 atoms in the cell that was calculated.
Its relaxation, from the learned potential's structure, with the volume in Å³/atom, the pressure in GPa, the largest force in eV/Å and the energy in meV/atom above the last step's:
13.779 +1.25 0.353 +1.21
14.057 -0.16 0.383 +2.24
13.804 -0.01 0.074 +0.05
13.806 +0.04 0.057 +0.03
13.822 -0.04 0.021 0.00
Relaxed:
P1; a 8.440, b 9.654, c 10.886, α 107.8, β 90.8, γ 100.2
Sr 0.352 0.083 0.575
Sr 0.857 0.076 0.083
Sr 0.517 0.737 0.567
Sr 0.330 0.074 0.071
Cd 0.024 0.738 0.074
Cd 0.163 0.416 0.094
Si 0.883 0.790 0.791
Si 0.099 0.075 0.829
Si 0.319 0.373 0.362
Si 0.213 0.792 0.716
Si 0.101 0.091 0.342
Si 0.978 0.366 0.354
Si 0.358 0.781 0.199
Si 0.587 0.069 0.320
Si 0.828 0.377 0.884
Si 0.699 0.793 0.275
Si 0.604 0.097 0.856
Si 0.478 0.367 0.873
Pb 0.026 0.734 0.406
Pb 0.168 0.428 0.761
Pb 0.830 0.074 0.585
Pb 0.680 0.424 0.600
Pb 0.532 0.733 0.918
Pb 0.656 0.423 0.244
O 0.199 0.683 0.233
O 0.924 0.958 0.772
O 0.250 0.819 0.578
O 0.715 0.958 0.255
O 0.621 0.150 0.473
O 0.889 0.815 0.944
O 0.854 0.338 0.731
O 0.992 0.481 0.963
O 0.843 0.453 0.426
O 0.705 0.815 0.428
O 0.027 0.705 0.719
O 0.164 0.455 0.411
O 0.089 0.006 0.191
O 0.275 0.213 0.395
O 0.137 0.169 0.731
O 0.950 0.346 0.203
O 0.966 0.202 0.376
O 0.084 0.989 0.436
O 0.710 0.706 0.719
O 0.318 0.801 0.060
O 0.838 0.708 0.210
O 0.226 0.958 0.823
O 0.103 0.164 0.979
O 0.412 0.950 0.305
O 0.333 0.340 0.209
O 0.486 0.472 0.437
O 0.345 0.457 0.947
O 0.341 0.703 0.751
O 0.518 0.705 0.204
O 0.668 0.455 0.920
O 0.587 0.023 0.701
O 0.778 0.216 0.912
O 0.590 0.172 0.228
O 0.447 0.342 0.720
O 0.470 0.208 0.903
O 0.584 0.988 0.943
Sr has 6 or 8 O at 2.39–2.92 Å; Cd has 6 O at 2.18–2.53 Å; Si has 4 O at 1.59–1.68 Å; Pb has 4 to 7 O at 2.32–2.87 Å (uncounted ones from 2.94).
By those neighbours, the Sr polyhedra share edges with one another and form isolated groups and chains; the Cd polyhedra share edges with one another and form isolated groups; the Si polyhedra share corners with one another and form isolated groups; the Pb polyhedra share corners and edges with one another and form chains. All the bonds between cations and anions together form a three-dimensional network.

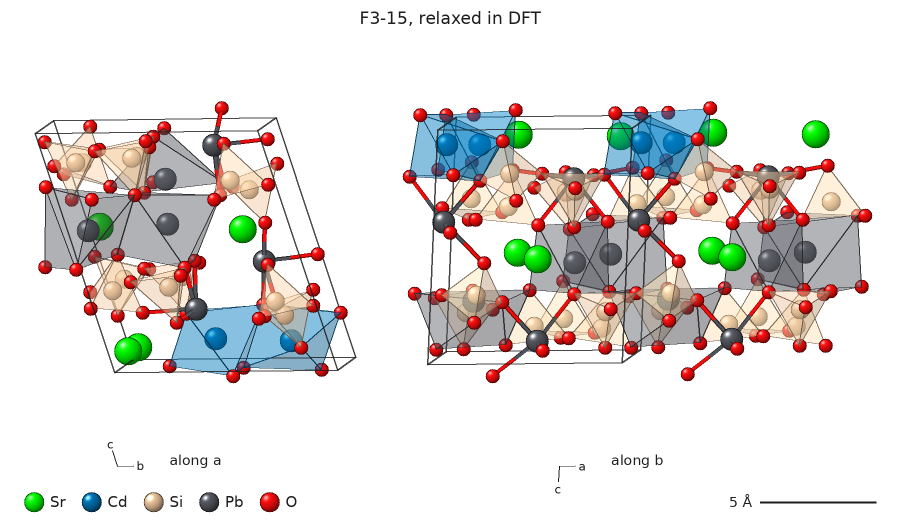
F3-15, relaxed in DFT, seen along a (left) and along b (right), with its conventional cell outlined. Polyhedra are drawn round Cd, Si and Pb where four to nine neighbours enclose it, and the bonds of Sr are left out.

Volume 13.82 Å³/atom. Energy +5.9 meV/atom above DFT's lowest, where the learned potential had +6.5 above its own lowest of these.
On the final k-mesh, 3×3×3, the largest force is 0.019 eV/Å.
The gap is 3.81 eV, and direct to within 0.005 eV.
The valence top lies at k = (0.000, 0.333, 0.000) in the calculated cell's axes, and is, by the weights at the k-mesh's own edge, 65% O p and 29% Pb s. Its inverse masses along x, y and z are 0.08, 0.07 and 0.05 per electron mass.
The conduction bottom lies at k = (0.333, 0.000, 0.333) in the calculated cell's axes, and is, by the weights at the k-mesh's own edge, 36% Pb p, 23% O p, 16% Cd s, 15% O s and 3% Si p. Its inverse masses along x, y and z are 0.41, 0.43 and 1.02 per electron mass.
The relaxation and the bands in r²SCAN+rVV10 took 5962 s on 16 CPU cores (AMD EPYC).
In our DFT code, on that code's own k-mesh, r²SCAN without rVV10 gives a gap of 3.81 eV and the hybrid with 29.9% exact exchange 5.91 eV. That share is 1/ε∞, with ε∞ = 3.34 from r²SCAN's linear response for F1-1, since this one's own ε∞ wasn't calculated. Adding the shift gives 5.92 eV.
The density of states per eV and atom, smeared by 0.1 eV, against the energy in eV from the valence top. An orbital's share counts only what lies in the atoms' spheres. Energies with no states are left out. Columns: total, O p, Si s, Si p, Sr d, Cd d, Pb s, Pb p.
-8.0: 0.41 0.20 0.08 0.02 0.00 0.01 0.01 0.00
-7.8: 0.03 0.01 0.01 0.00 0.00 0.00 0.00 0.00
-7.6: 0.02 0.01 0.00 0.00 0.00 0.00 0.01 0.00
-7.4: 0.24 0.06 0.01 0.01 0.00 0.02 0.08 0.00
-7.2: 0.35 0.09 0.01 0.01 0.00 0.03 0.11 0.00
-7.0: 0.36 0.09 0.01 0.01 0.00 0.08 0.09 0.00
-6.8: 0.42 0.09 0.01 0.02 0.00 0.20 0.04 0.00
-6.6: 0.52 0.12 0.00 0.03 0.00 0.29 0.02 0.00
-6.4: 0.75 0.19 0.00 0.05 0.00 0.38 0.02 0.00
-6.2: 0.57 0.16 0.00 0.04 0.00 0.27 0.02 0.00
-6.0: 0.20 0.07 0.00 0.01 0.00 0.06 0.00 0.00
-5.8: 0.34 0.16 0.01 0.02 0.00 0.02 0.00 0.00
-5.6: 0.22 0.11 0.01 0.01 0.00 0.01 0.00 0.00
-5.4: 0.17 0.08 0.01 0.01 0.00 0.01 0.00 0.00
-5.2: 0.41 0.20 0.01 0.03 0.00 0.02 0.01 0.00
-5.0: 0.41 0.21 0.01 0.03 0.00 0.01 0.01 0.00
-4.8: 0.48 0.26 0.01 0.04 0.00 0.01 0.00 0.01
-4.6: 0.53 0.29 0.01 0.04 0.00 0.01 0.00 0.01
-4.4: 0.57 0.31 0.01 0.04 0.00 0.02 0.00 0.01
-4.2: 0.59 0.33 0.01 0.05 0.00 0.01 0.01 0.01
-4.0: 0.53 0.31 0.01 0.04 0.00 0.01 0.01 0.01
-3.8: 0.49 0.28 0.00 0.03 0.00 0.01 0.01 0.01
-3.6: 0.50 0.30 0.00 0.02 0.00 0.01 0.00 0.01
-3.4: 0.58 0.35 0.00 0.02 0.00 0.01 0.00 0.01
-3.2: 0.68 0.42 0.00 0.02 0.00 0.01 0.01 0.01
-3.0: 0.67 0.43 0.00 0.02 0.00 0.01 0.01 0.01
-2.8: 0.68 0.44 0.00 0.02 0.00 0.01 0.01 0.01
-2.6: 0.69 0.45 0.00 0.01 0.00 0.01 0.01 0.01
-2.4: 0.86 0.58 0.00 0.01 0.01 0.01 0.01 0.01
-2.2: 0.91 0.62 0.00 0.01 0.01 0.01 0.01 0.01
-2.0: 0.96 0.66 0.00 0.01 0.01 0.01 0.01 0.01
-1.8: 0.87 0.60 0.00 0.01 0.01 0.01 0.01 0.01
-1.6: 0.89 0.62 0.00 0.00 0.01 0.01 0.01 0.01
-1.4: 0.81 0.57 0.00 0.00 0.01 0.01 0.01 0.00
-1.2: 0.64 0.44 0.00 0.00 0.00 0.01 0.01 0.00
-1.0: 0.52 0.35 0.00 0.00 0.00 0.02 0.03 0.00
-0.8: 0.28 0.17 0.00 0.00 0.00 0.01 0.04 0.00
-0.6: 0.31 0.18 0.00 0.00 0.00 0.00 0.06 0.01
-0.4: 0.11 0.07 0.00 0.00 0.00 0.00 0.02 0.00
-0.2: 0.02 0.01 0.00 0.00 0.00 0.00 0.01 0.00
0.0: 0.13 0.07 0.00 0.00 0.00 0.00 0.03 0.00
0.2: 0.01 0.01 0.00 0.00 0.00 0.00 0.00 0.00
3.8: 0.06 0.01 0.00 0.00 0.00 0.00 0.00 0.01
4.0: 0.11 0.01 0.00 0.00 0.00 0.00 0.00 0.02
4.2: 0.15 0.02 0.00 0.00 0.00 0.00 0.00 0.04
4.4: 0.14 0.02 0.00 0.00 0.00 0.00 0.00 0.04
4.6: 0.18 0.02 0.00 0.00 0.00 0.00 0.00 0.05
4.8: 0.20 0.02 0.00 0.00 0.00 0.00 0.00 0.05
5.0: 0.22 0.03 0.00 0.00 0.00 0.00 0.00 0.06
5.2: 0.22 0.03 0.00 0.00 0.00 0.00 0.00 0.06
5.4: 0.24 0.03 0.00 0.00 0.00 0.00 0.00 0.07
5.6: 0.22 0.03 0.00 0.00 0.00 0.00 0.00 0.06
5.8: 0.16 0.02 0.00 0.00 0.00 0.00 0.00 0.04
6.0: 0.26 0.04 0.00 0.00 0.01 0.00 0.00 0.07
6.2: 0.30 0.04 0.00 0.00 0.01 0.00 0.00 0.08
6.4: 0.29 0.04 0.00 0.00 0.01 0.00 0.00 0.08
6.6: 0.29 0.04 0.00 0.00 0.02 0.00 0.00 0.08
6.8: 0.24 0.03 0.00 0.00 0.02 0.00 0.00 0.06
7.0: 0.21 0.03 0.00 0.00 0.02 0.00 0.00 0.06
7.2: 0.18 0.02 0.00 0.00 0.03 0.00 0.00 0.03
7.4: 0.27 0.03 0.00 0.01 0.07 0.00 0.00 0.02
7.6: 0.39 0.04 0.00 0.01 0.11 0.00 0.00 0.02
7.8: 0.38 0.04 0.01 0.01 0.10 0.00 0.00 0.02
8.0: 0.39 0.05 0.01 0.01 0.09 0.00 0.00 0.02
8.2: 0.43 0.05 0.01 0.02 0.09 0.00 0.00 0.02
8.4: 0.43 0.05 0.01 0.02 0.09 0.00 0.00 0.02
8.6: 0.41 0.05 0.01 0.02 0.08 0.00 0.00 0.02
8.8: 0.44 0.05 0.01 0.02 0.09 0.00 0.00 0.02
9.0: 0.46 0.06 0.01 0.02 0.09 0.00 0.00 0.02
9.2: 0.45 0.06 0.01 0.02 0.08 0.00 0.00 0.02
9.4: 0.51 0.06 0.01 0.03 0.10 0.00 0.00 0.02
9.6: 0.49 0.06 0.01 0.03 0.10 0.00 0.00 0.02
9.8: 0.51 0.07 0.01 0.03 0.10 0.00 0.00 0.02
10.0: 0.53 0.07 0.01 0.03 0.10 0.00 0.00 0.02
10.2: 0.42 0.06 0.01 0.03 0.08 0.00 0.00 0.01

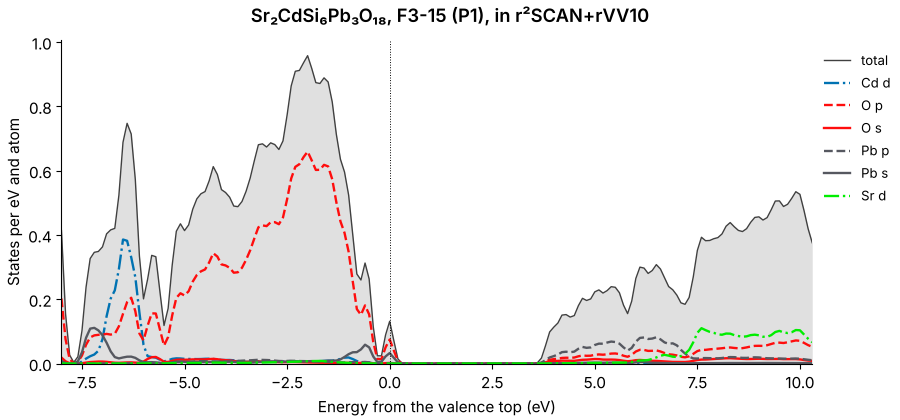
Density of states of F3-15, smeared by 0.1 eV. The gap on the k-mesh is 3.81 eV. The valence top has most weight on O p, and the conduction bottom on Pb p. No bands along a path were calculated for this cell of 60 atoms.

F3-4, an ordering of polymorph F3, has 60 atoms in the cell that was calculated.
Its relaxation, from the learned potential's structure, with the volume in Å³/atom, the pressure in GPa, the largest force in eV/Å and the energy in meV/atom above the last step's:
13.806 +1.29 0.369 +1.36
14.084 -0.11 0.354 +2.31
13.818 +0.08 0.074 +0.02
13.835 -0.08 0.031 0.00
Relaxed:
P1; a 8.450, b 9.687, c 10.920, α 108.4, β 90.7, γ 101.0
Sr 0.352 0.080 0.576
Sr 0.524 0.734 0.574
Sr 0.334 0.076 0.070
Sr 0.173 0.427 0.097
Cd 0.016 0.739 0.075
Cd 0.673 0.420 0.597
Si 0.885 0.776 0.784
Si 0.094 0.067 0.823
Si 0.323 0.367 0.375
Si 0.217 0.790 0.714
Si 0.099 0.086 0.348
Si 0.978 0.361 0.371
Si 0.354 0.790 0.206
Si 0.587 0.071 0.327
Si 0.828 0.387 0.869
Si 0.691 0.788 0.278
Si 0.603 0.105 0.851
Si 0.486 0.376 0.858
Pb 0.017 0.733 0.410
Pb 0.169 0.431 0.746
Pb 0.825 0.083 0.585
Pb 0.534 0.742 0.926
Pb 0.868 0.074 0.083
Pb 0.661 0.418 0.261
O 0.187 0.695 0.235
O 0.923 0.943 0.762
O 0.252 0.810 0.575
O 0.708 0.956 0.264
O 0.623 0.158 0.479
O 0.894 0.813 0.939
O 0.846 0.349 0.715
O 0.996 0.489 0.946
O 0.843 0.445 0.445
O 0.704 0.806 0.430
O 0.034 0.696 0.719
O 0.168 0.450 0.423
O 0.088 0.009 0.194
O 0.274 0.207 0.405
O 0.134 0.169 0.732
O 0.949 0.343 0.219
O 0.966 0.197 0.389
O 0.081 0.980 0.436
O 0.715 0.678 0.712
O 0.324 0.811 0.067
O 0.828 0.705 0.207
O 0.227 0.958 0.819
O 0.096 0.155 0.975
O 0.410 0.954 0.318
O 0.339 0.335 0.223
O 0.492 0.464 0.454
O 0.354 0.469 0.928
O 0.346 0.706 0.756
O 0.504 0.703 0.210
O 0.673 0.466 0.912
O 0.585 0.022 0.697
O 0.780 0.225 0.897
O 0.583 0.170 0.234
O 0.461 0.346 0.704
O 0.471 0.218 0.891
O 0.577 0.000 0.939
Sr has 6 or 8 O at 2.37–2.86 Å; Cd has 6 O at 2.17–2.57 Å; Si has 4 O at 1.60–1.68 Å; Pb has 4 to 6 O at 2.28–2.87 Å (uncounted ones from 2.80).
By those neighbours, the Sr polyhedra share edges with one another and form isolated groups; no two Cd share an anion; the Si polyhedra share corners with one another and form isolated groups; the Pb polyhedra share corners with one another and form isolated groups. All the bonds between cations and anions together form a three-dimensional network.

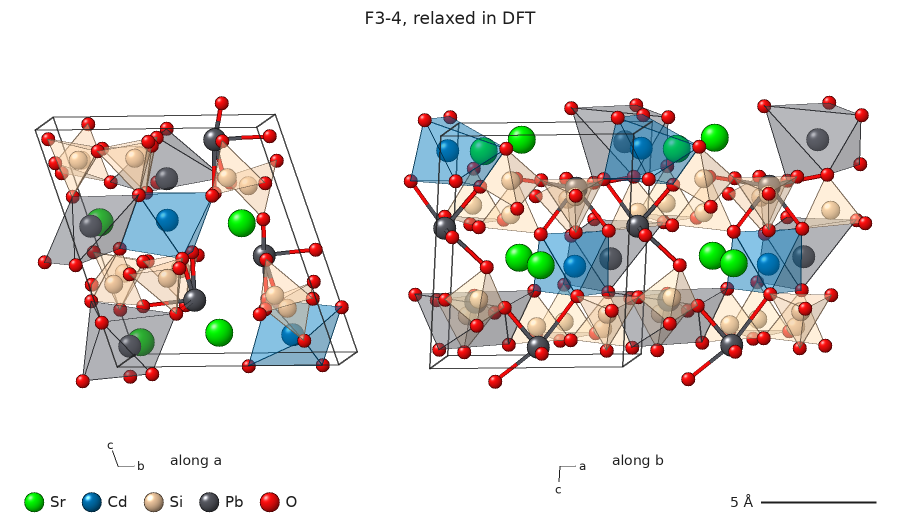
F3-4, relaxed in DFT, seen along a (left) and along b (right), with its conventional cell outlined. Polyhedra are drawn round Cd, Si and Pb where four to nine neighbours enclose it, and the bonds of Sr are left out.

Volume 13.83 Å³/atom. Energy +3.7 meV/atom above DFT's lowest, where the learned potential had +3.5 above its own lowest of these.
On the final k-mesh, 3×3×3, the largest force is 0.031 eV/Å.
The gap is 4.25 eV, and the smallest direct one 4.27 eV.
The valence top lies at k = (0.000, 0.000, 0.000) in the calculated cell's axes, and is, by the weights at the k-mesh's own edge, 70% O p and 25% Pb s. Its inverse masses along x, y and z are 0.00, 0.02 and 0.10 per electron mass.
The conduction bottom lies at k = (0.333, 0.333, 0.333) in the calculated cell's axes, and is, by the weights at the k-mesh's own edge, 37% Pb p, 22% O p, 15% O s, 15% Cd s and 3% Si p. Its inverse masses along x, y and z are 0.53, 0.32 and 0.84 per electron mass.
The relaxation and the bands in r²SCAN+rVV10 took 5332 s on 16 CPU cores (AMD EPYC).
In our DFT code, on that code's own k-mesh, r²SCAN without rVV10 gives a gap of 4.26 eV and the hybrid with 29.9% exact exchange 6.45 eV. That share is 1/ε∞, with ε∞ = 3.34 from r²SCAN's linear response for F1-1, since this one's own ε∞ wasn't calculated. Adding the shift gives 6.44 eV.
The density of states per eV and atom, smeared by 0.1 eV, against the energy in eV from the valence top. An orbital's share counts only what lies in the atoms' spheres. Energies with no states are left out. Columns: total, O p, Si s, Si p, Sr d, Cd d, Pb s, Pb p.
-8.0: 0.38 0.17 0.07 0.02 0.00 0.00 0.03 0.00
-7.8: 0.63 0.30 0.12 0.03 0.00 0.01 0.02 0.00
-7.6: 0.22 0.11 0.04 0.01 0.00 0.01 0.00 0.00
-7.2: 0.06 0.02 0.00 0.00 0.00 0.01 0.02 0.00
-7.0: 0.32 0.08 0.01 0.01 0.00 0.03 0.10 0.00
-6.8: 0.40 0.10 0.01 0.01 0.00 0.05 0.12 0.00
-6.6: 0.41 0.10 0.01 0.01 0.00 0.14 0.07 0.00
-6.4: 0.42 0.08 0.00 0.02 0.00 0.25 0.02 0.00
-6.2: 0.64 0.13 0.00 0.03 0.00 0.37 0.02 0.00
-6.0: 0.65 0.20 0.00 0.05 0.00 0.27 0.02 0.00
-5.8: 0.40 0.11 0.00 0.03 0.00 0.18 0.01 0.00
-5.6: 0.22 0.09 0.01 0.01 0.00 0.03 0.01 0.00
-5.4: 0.33 0.15 0.02 0.02 0.00 0.02 0.00 0.00
-5.2: 0.18 0.08 0.01 0.01 0.00 0.01 0.00 0.00
-5.0: 0.27 0.13 0.01 0.02 0.00 0.01 0.00 0.00
-4.8: 0.45 0.22 0.01 0.04 0.00 0.02 0.01 0.00
-4.6: 0.43 0.23 0.01 0.03 0.00 0.01 0.00 0.00
-4.4: 0.48 0.26 0.01 0.04 0.00 0.01 0.00 0.01
-4.2: 0.52 0.28 0.01 0.04 0.00 0.01 0.00 0.01
-4.0: 0.61 0.34 0.01 0.05 0.00 0.02 0.01 0.01
-3.8: 0.51 0.28 0.01 0.04 0.00 0.01 0.01 0.01
-3.6: 0.55 0.31 0.00 0.04 0.00 0.01 0.01 0.01
-3.4: 0.50 0.29 0.00 0.03 0.00 0.01 0.00 0.01
-3.2: 0.55 0.33 0.00 0.02 0.00 0.01 0.00 0.01
-3.0: 0.61 0.37 0.00 0.02 0.00 0.01 0.00 0.01
-2.8: 0.63 0.39 0.00 0.02 0.00 0.01 0.00 0.01
-2.6: 0.66 0.42 0.00 0.02 0.00 0.01 0.01 0.01
-2.4: 0.75 0.49 0.00 0.02 0.01 0.01 0.01 0.01
-2.2: 0.75 0.49 0.00 0.01 0.01 0.01 0.01 0.01
-2.0: 0.83 0.56 0.00 0.01 0.01 0.01 0.01 0.01
-1.8: 1.00 0.68 0.00 0.01 0.01 0.01 0.01 0.01
-1.6: 0.98 0.67 0.00 0.01 0.01 0.01 0.01 0.01
-1.4: 0.90 0.62 0.00 0.01 0.01 0.01 0.01 0.01
-1.2: 0.81 0.56 0.00 0.00 0.01 0.01 0.01 0.01
-1.0: 0.75 0.53 0.00 0.00 0.00 0.01 0.01 0.00
-0.8: 0.63 0.44 0.00 0.00 0.00 0.02 0.01 0.00
-0.6: 0.45 0.29 0.00 0.00 0.00 0.01 0.04 0.00
-0.4: 0.27 0.16 0.00 0.00 0.00 0.00 0.04 0.00
-0.2: 0.23 0.13 0.00 0.00 0.00 0.00 0.04 0.00
0.0: 0.20 0.12 0.00 0.00 0.00 0.00 0.04 0.00
0.2: 0.02 0.01 0.00 0.00 0.00 0.00 0.00 0.00
4.2: 0.04 0.00 0.00 0.00 0.00 0.00 0.00 0.01
4.4: 0.15 0.02 0.00 0.00 0.00 0.00 0.00 0.03
4.6: 0.16 0.02 0.00 0.00 0.00 0.00 0.00 0.04
4.8: 0.16 0.02 0.00 0.00 0.00 0.00 0.00 0.04
5.0: 0.21 0.03 0.00 0.00 0.00 0.00 0.00 0.05
5.2: 0.16 0.02 0.00 0.00 0.00 0.00 0.00 0.04
5.4: 0.21 0.03 0.00 0.00 0.00 0.00 0.00 0.05
5.6: 0.21 0.03 0.00 0.00 0.00 0.00 0.00 0.06
5.8: 0.26 0.04 0.00 0.00 0.00 0.00 0.00 0.07
6.0: 0.28 0.04 0.00 0.00 0.00 0.00 0.00 0.08
6.2: 0.22 0.03 0.00 0.00 0.00 0.00 0.00 0.07
6.4: 0.28 0.04 0.00 0.00 0.01 0.00 0.00 0.08
6.6: 0.27 0.04 0.00 0.00 0.01 0.00 0.00 0.08
6.8: 0.27 0.04 0.00 0.00 0.01 0.00 0.00 0.07
7.0: 0.23 0.03 0.00 0.00 0.02 0.00 0.00 0.06
7.2: 0.29 0.03 0.00 0.00 0.04 0.00 0.00 0.06
7.4: 0.26 0.03 0.00 0.00 0.05 0.00 0.00 0.05
7.6: 0.19 0.02 0.00 0.00 0.05 0.00 0.00 0.01
7.8: 0.25 0.02 0.00 0.00 0.08 0.00 0.00 0.01
8.0: 0.36 0.04 0.00 0.01 0.11 0.00 0.00 0.02
8.2: 0.41 0.05 0.01 0.01 0.12 0.00 0.00 0.02
8.4: 0.41 0.05 0.01 0.01 0.10 0.00 0.00 0.02
8.6: 0.41 0.05 0.01 0.02 0.08 0.00 0.00 0.02
8.8: 0.47 0.06 0.01 0.02 0.08 0.00 0.00 0.02
9.0: 0.48 0.06 0.01 0.02 0.08 0.00 0.00 0.02
9.2: 0.44 0.06 0.01 0.02 0.08 0.00 0.00 0.02
9.4: 0.38 0.05 0.01 0.02 0.06 0.00 0.00 0.02
9.6: 0.44 0.06 0.01 0.02 0.07 0.00 0.00 0.02
9.8: 0.48 0.06 0.01 0.03 0.08 0.00 0.00 0.02
10.0: 0.51 0.07 0.01 0.03 0.08 0.00 0.00 0.02
10.2: 0.47 0.06 0.01 0.03 0.08 0.00 0.00 0.02
10.4: 0.44 0.06 0.01 0.03 0.07 0.00 0.00 0.01
10.6: 0.43 0.06 0.01 0.03 0.07 0.00 0.00 0.01

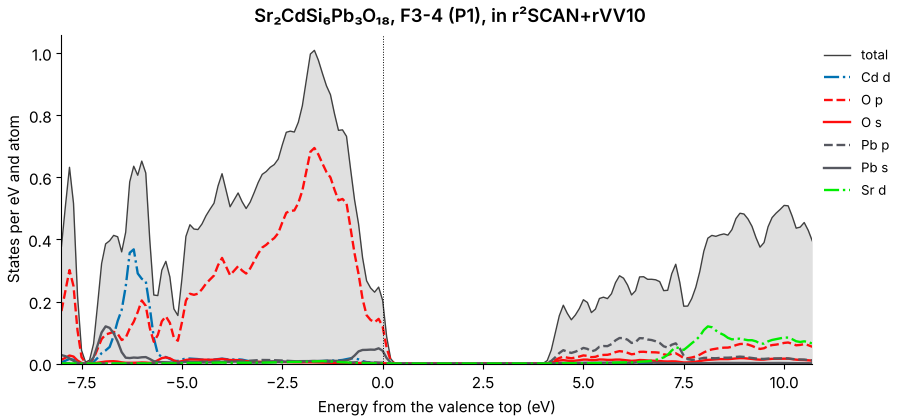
Density of states of F3-4, smeared by 0.1 eV. The gap on the k-mesh is 4.25 eV. The valence top has most weight on O p, and the conduction bottom on Pb p. No bands along a path were calculated for this cell of 60 atoms.

F3-56, an ordering of polymorph F3, has 60 atoms in the cell that was calculated.
Relaxed:
P1; a 8.498, b 9.717, c 10.792, α 73.0, β 90.0, γ 77.9
Sr 0.153 0.106 0.406
Sr 0.472 0.736 0.448
Sr 0.660 0.069 0.928
Sr 0.824 0.422 0.896
Cd 0.321 0.433 0.406
Cd 0.145 0.069 0.918
Si 0.112 0.789 0.233
Si 0.903 0.077 0.175
Si 0.683 0.359 0.629
Si 0.769 0.804 0.281
Si 0.917 0.082 0.647
Si 0.034 0.345 0.645
Si 0.668 0.793 0.780
Si 0.423 0.065 0.650
Si 0.151 0.385 0.142
Si 0.336 0.779 0.729
Si 0.379 0.101 0.150
Si 0.491 0.378 0.127
Pb 0.975 0.730 0.563
Pb 0.637 0.101 0.405
Pb 0.803 0.448 0.240
Pb 0.024 0.745 0.928
Pb 0.452 0.748 0.064
Pb 0.339 0.405 0.752
O 0.836 0.698 0.751
O 0.062 0.951 0.262
O 0.734 0.812 0.426
O 0.325 0.942 0.621
O 0.402 0.184 0.509
O 0.127 0.834 0.078
O 0.135 0.370 0.294
O 0.982 0.472 0.064
O 0.160 0.439 0.573
O 0.263 0.680 0.658
O 0.955 0.713 0.274
O 0.843 0.437 0.606
O 0.928 0.011 0.803
O 0.745 0.205 0.590
O 0.867 0.191 0.260
O 0.067 0.311 0.800
O 0.048 0.192 0.606
O 0.954 0.976 0.557
O 0.271 0.687 0.317
O 0.670 0.810 0.924
O 0.264 0.807 0.858
O 0.764 0.973 0.184
O 0.912 0.146 0.022
O 0.612 0.961 0.676
O 0.650 0.317 0.781
O 0.523 0.464 0.545
O 0.620 0.465 0.052
O 0.641 0.724 0.239
O 0.531 0.704 0.756
O 0.300 0.465 0.080
O 0.411 0.012 0.302
O 0.201 0.216 0.130
O 0.380 0.125 0.771
O 0.518 0.356 0.280
O 0.505 0.216 0.100
O 0.388 0.009 0.048
Sr has 6 to 9 O at 2.43–2.92 Å; Cd has 6 O at 2.27–2.59 Å; Si has 4 O at 1.60–1.69 Å; Pb has 4 to 7 O at 2.29–2.88 Å (uncounted ones from 2.90).
By those neighbours, the Sr polyhedra share corners and edges with one another and form isolated groups; no two Cd share an anion; the Si polyhedra share corners with one another and form isolated groups; the Pb polyhedra share corners and edges with one another and form sheets. All the bonds between cations and anions together form a three-dimensional network.
Volume 13.86 Å³/atom. Energy +24.9 meV/atom above DFT's lowest, where the learned potential had +10.2 above its own lowest of these.
On the final k-mesh, 3×3×3, the largest force is 0.037 eV/Å.
The gap is 4.00 eV, and the smallest direct one 4.02 eV.
The valence top lies at k = (0.000, -0.333, 0.333) in the calculated cell's axes, and is, by the weights at the k-mesh's own edge, 68% O p and 27% Pb s. Its inverse masses along x, y and z are 0.19, 0.24 and 0.25 per electron mass.
The conduction bottom lies at k = (-0.333, 0.333, 0.000) in the calculated cell's axes, and is, by the weights at the k-mesh's own edge, 51% Pb p, 27% O p, 9% O s and 3% Pb s. Its inverse masses along x, y and z are 0.09, 0.45 and 0.34 per electron mass.
The relaxation and the bands in r²SCAN+rVV10 took 17527 s on 16 CPU cores (AMD EPYC).
In our DFT code, on that code's own k-mesh, r²SCAN without rVV10 gives a gap of 4.02 eV and the hybrid with 29.9% exact exchange 6.10 eV. That share is 1/ε∞, with ε∞ = 3.34 from r²SCAN's linear response for F1-1, since this one's own ε∞ wasn't calculated. Adding the shift gives 6.08 eV.

S1482, an ordered state, has 30 atoms in the cell that was calculated.
Relaxed:
P1; a 6.851, b 7.059, c 10.950, α 72.1, β 73.0, γ 61.4
Sr 0.720 0.742 0.781
Sr 0.065 0.069 0.786
Cd 0.231 0.241 0.280
Si 0.824 0.398 0.531
Si 0.647 0.070 0.031
Si 0.062 0.906 0.531
Si 0.910 0.322 0.036
Si 0.551 0.156 0.524
Si 0.398 0.563 0.032
Pb 0.914 0.871 0.281
Pb 0.374 0.416 0.775
Pb 0.552 0.597 0.281
O 0.653 0.532 0.036
O 0.806 0.942 0.525
O 0.886 0.537 0.391
O 0.334 0.725 0.897
O 0.587 0.930 0.171
O 0.781 0.466 0.666
O 0.868 0.108 0.036
O 0.032 0.147 0.540
O 0.220 0.852 0.394
O 0.707 0.995 0.897
O 0.992 0.280 0.168
O 0.114 0.752 0.670
O 0.434 0.318 0.024
O 0.601 0.368 0.522
O 0.472 0.201 0.391
O 0.045 0.371 0.892
O 0.244 0.611 0.171
O 0.409 0.108 0.665
Sr has 8 O at 2.44–2.76 Å; Cd has 4 O at 2.19–2.56 Å (uncounted ones from 2.64); Si has 4 O at 1.59–1.68 Å; Pb has 6 O at 2.36–2.79 Å (uncounted ones from 2.84).
By those neighbours, the Sr polyhedra share edges with one another and form sheets; no two Cd share an anion; the Si polyhedra share corners with one another and form isolated groups; the Pb polyhedra share corners and edges with one another and form chains. All the bonds between cations and anions together form a three-dimensional network.
Volume 14.52 Å³/atom. Energy +40.0 meV/atom above DFT's lowest, where the learned potential had +37.6 above its own lowest of these.
On the final k-mesh, 4×4×3, the largest force is 0.014 eV/Å.
The gap is 4.52 eV, and the smallest direct one 4.59 eV.
The valence top lies at Γ, and is, by the weights at the k-mesh's own edge, 69% O p and 27% Pb s. Its inverse masses along x, y and z are 0.26, 0.16 and 0.58 per electron mass.
The conduction bottom lies at k = (0.500, 0.250, 0.333) in the calculated cell's axes, and is, by the weights at the k-mesh's own edge, 26% Pb p, 25% Cd s, 23% O p, 16% O s and 3% Si p. Its inverse masses along x, y and z are 0.57, 0.40 and 0.25 per electron mass.
The relaxation and the bands in r²SCAN+rVV10 took 2163 s on 16 CPU cores (AMD EPYC).
In our DFT code, on that code's own k-mesh, r²SCAN without rVV10 gives a gap of 4.57 eV and the hybrid with 29.9% exact exchange 6.80 eV. That share is 1/ε∞, with ε∞ = 3.34 from r²SCAN's linear response for F1-1, since this one's own ε∞ wasn't calculated. Adding the shift gives 6.75 eV.

S37, an ordered state, has 60 atoms in the cell that was calculated.
Its relaxation, from the learned potential's structure, with the volume in Å³/atom, the pressure in GPa, the largest force in eV/Å and the energy in meV/atom above the last step's:
13.995 +1.25 0.364 +1.30
13.720 +2.44 0.372 +2.19
13.974 +0.06 0.045 +0.04
13.967 -0.02 0.014 0.00
Relaxed:
P-1; a 8.438, b 10.054, c 10.758, α 110.9, β 90.2, γ 99.8
Sr 2i 0.495 0.995 0.247
Sr 2i 0.997 0.007 0.756
Cd 2i 0.691 0.703 0.560
Si 2i 0.364 0.714 0.372
Si 2i 0.020 0.713 0.367
Si 2i 0.748 0.995 0.005
Si 2i 0.138 0.282 0.149
Si 2i 0.474 0.281 0.151
Si 2i 0.245 0.983 0.512
Pb 2i 0.826 0.342 0.298
Pb 2i 0.667 0.650 0.216
Pb 2i 0.821 0.348 0.940
O 2i 0.175 0.632 0.369
O 2i 0.999 0.364 0.126
O 2i 0.502 0.629 0.392
O 2i 0.767 0.086 0.162
O 2i 0.849 0.625 0.387
O 2i 0.323 0.364 0.143
O 2i 0.887 0.744 0.712
O 2i 0.645 0.370 0.133
O 2i 0.878 0.880 0.973
O 2i 0.067 0.871 0.493
O 2i 0.234 0.914 0.092
O 2i 0.489 0.254 0.289
O 2i 0.606 0.256 0.765
O 2i 0.002 0.741 0.229
O 2i 0.734 0.907 0.337
O 2i 0.428 0.121 0.028
O 2i 0.377 0.872 0.497
O 2i 0.741 0.950 0.603
Sr has 8 O at 2.48–2.88 Å; Cd has 5 O at 2.21–2.31 Å; Si has 4 O at 1.60–1.68 Å; Pb has 5 or 6 O at 2.38–2.82 Å.
By those neighbours, the Sr polyhedra share edges with one another and form chains; no two Cd share an anion; the Si polyhedra share corners with one another and form isolated groups; the Pb polyhedra share corners and edges with one another and form chains. All the bonds between cations and anions together form a three-dimensional network.

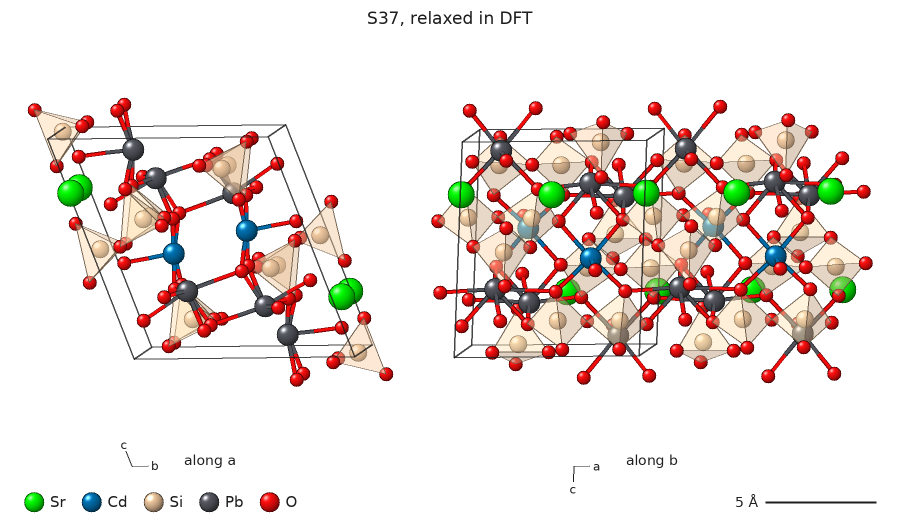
S37, relaxed in DFT, seen along a (left) and along b (right), with its conventional cell outlined. Polyhedra are drawn round Si, and the bonds of Sr are left out.

Volume 13.97 Å³/atom. Energy +3.8 meV/atom above DFT's lowest, where the learned potential had +2.7 above its own lowest of these.
On the final k-mesh, 3×3×3, the largest force is 0.016 eV/Å.
The gap is 4.13 eV, and direct.
The valence top lies at k = (0.333, -0.333, 0.333) in the calculated cell's axes, and is, by the weights at the k-mesh's own edge, 67% O p and 26% Pb s. Its inverse masses along x, y and z are 0.21, 0.11 and 0.16 per electron mass.
The conduction bottom lies at k = (0.333, -0.333, 0.333) in the calculated cell's axes, and is, by the weights at the k-mesh's own edge, 38% Pb p, 21% O p, 14% O s, 10% Cd s and 8% Pb s. Its inverse masses along x, y and z are 0.62, 0.45 and 0.84 per electron mass.
The relaxation and the bands in r²SCAN+rVV10 took 7971 s on 16 CPU cores (Intel(R) Xeon(R) Processor).
In our DFT code, on that code's own k-mesh, r²SCAN without rVV10 gives a gap of 4.12 eV and the hybrid with 29.9% exact exchange 6.26 eV. That share is 1/ε∞, with ε∞ = 3.34 from r²SCAN's linear response for F1-1, since this one's own ε∞ wasn't calculated. Adding the shift gives 6.26 eV.
The density of states per eV and atom, smeared by 0.1 eV, against the energy in eV from the valence top. An orbital's share counts only what lies in the atoms' spheres. Energies with no states are left out. Columns: total, O p, Si s, Si p, Sr d, Cd d, Pb s, Pb p.
-8.0: 0.48 0.22 0.09 0.02 0.00 0.01 0.03 0.00
-7.8: 0.55 0.27 0.11 0.03 0.00 0.01 0.01 0.00
-7.6: 0.13 0.06 0.03 0.01 0.00 0.00 0.00 0.00
-7.4: 0.02 0.01 0.00 0.00 0.00 0.00 0.01 0.00
-7.2: 0.21 0.05 0.00 0.01 0.00 0.01 0.08 0.00
-7.0: 0.28 0.06 0.01 0.01 0.00 0.03 0.09 0.00
-6.8: 0.32 0.08 0.01 0.01 0.00 0.07 0.08 0.00
-6.6: 0.46 0.10 0.01 0.02 0.00 0.21 0.05 0.00
-6.4: 0.45 0.09 0.00 0.02 0.00 0.24 0.03 0.00
-6.2: 0.77 0.14 0.00 0.03 0.00 0.46 0.03 0.00
-6.0: 0.63 0.23 0.00 0.06 0.00 0.22 0.02 0.00
-5.8: 0.26 0.12 0.00 0.03 0.00 0.04 0.01 0.00
-5.6: 0.29 0.13 0.01 0.02 0.00 0.02 0.01 0.00
-5.4: 0.28 0.12 0.01 0.01 0.00 0.03 0.00 0.00
-5.2: 0.14 0.06 0.00 0.01 0.00 0.01 0.00 0.00
-5.0: 0.30 0.14 0.01 0.02 0.00 0.02 0.00 0.00
-4.8: 0.35 0.18 0.01 0.03 0.00 0.01 0.00 0.00
-4.6: 0.53 0.28 0.01 0.04 0.00 0.01 0.00 0.01
-4.4: 0.58 0.31 0.01 0.04 0.00 0.01 0.00 0.01
-4.2: 0.65 0.36 0.01 0.05 0.00 0.02 0.00 0.01
-4.0: 0.61 0.34 0.01 0.05 0.00 0.01 0.01 0.01
-3.8: 0.56 0.32 0.01 0.04 0.00 0.01 0.00 0.01
-3.6: 0.43 0.25 0.00 0.02 0.00 0.01 0.00 0.00
-3.4: 0.47 0.27 0.00 0.02 0.00 0.01 0.00 0.01
-3.2: 0.53 0.32 0.00 0.02 0.00 0.01 0.00 0.01
-3.0: 0.58 0.36 0.00 0.02 0.00 0.01 0.00 0.01
-2.8: 0.65 0.41 0.00 0.02 0.00 0.01 0.00 0.01
-2.6: 0.74 0.48 0.00 0.02 0.00 0.01 0.01 0.01
-2.4: 0.64 0.43 0.00 0.01 0.00 0.01 0.01 0.01
-2.2: 0.67 0.44 0.00 0.01 0.00 0.01 0.01 0.01
-2.0: 0.89 0.60 0.00 0.01 0.01 0.01 0.01 0.01
-1.8: 0.95 0.65 0.00 0.01 0.01 0.01 0.01 0.01
-1.6: 0.99 0.68 0.00 0.01 0.01 0.01 0.01 0.01
-1.4: 1.08 0.75 0.00 0.01 0.01 0.01 0.01 0.01
-1.2: 0.90 0.63 0.00 0.00 0.01 0.01 0.01 0.01
-1.0: 0.68 0.48 0.00 0.00 0.00 0.01 0.01 0.00
-0.8: 0.48 0.31 0.00 0.00 0.00 0.01 0.03 0.00
-0.6: 0.42 0.26 0.00 0.00 0.00 0.02 0.05 0.01
-0.4: 0.23 0.14 0.00 0.00 0.00 0.02 0.02 0.00
-0.2: 0.11 0.06 0.00 0.00 0.00 0.00 0.02 0.00
0.0: 0.22 0.12 0.00 0.00 0.00 0.00 0.04 0.01
0.2: 0.01 0.01 0.00 0.00 0.00 0.00 0.00 0.00
4.0: 0.02 0.00 0.00 0.00 0.00 0.00 0.00 0.00
4.2: 0.17 0.02 0.00 0.00 0.00 0.00 0.01 0.03
4.4: 0.16 0.02 0.00 0.00 0.00 0.00 0.01 0.03
4.6: 0.16 0.02 0.00 0.00 0.00 0.00 0.00 0.04
4.8: 0.16 0.02 0.00 0.00 0.00 0.00 0.00 0.03
5.0: 0.17 0.02 0.00 0.00 0.00 0.00 0.01 0.04
5.2: 0.22 0.03 0.00 0.00 0.00 0.00 0.01 0.05
5.4: 0.23 0.03 0.00 0.00 0.00 0.00 0.01 0.06
5.6: 0.21 0.03 0.00 0.00 0.00 0.00 0.00 0.05
5.8: 0.26 0.03 0.00 0.00 0.00 0.00 0.00 0.07
6.0: 0.22 0.03 0.00 0.00 0.00 0.00 0.00 0.06
6.2: 0.20 0.03 0.00 0.00 0.00 0.00 0.00 0.06
6.4: 0.20 0.03 0.00 0.00 0.00 0.00 0.00 0.06
6.6: 0.23 0.03 0.00 0.00 0.00 0.00 0.00 0.07
6.8: 0.20 0.03 0.00 0.00 0.00 0.00 0.00 0.05
7.0: 0.14 0.02 0.00 0.00 0.00 0.00 0.00 0.04
7.2: 0.11 0.01 0.00 0.00 0.00 0.00 0.00 0.03
7.4: 0.19 0.02 0.00 0.00 0.02 0.00 0.00 0.04
7.6: 0.36 0.04 0.00 0.01 0.07 0.00 0.00 0.04
7.8: 0.49 0.06 0.01 0.01 0.13 0.00 0.00 0.03
8.0: 0.46 0.05 0.01 0.01 0.11 0.00 0.00 0.03
8.2: 0.37 0.04 0.01 0.01 0.08 0.00 0.00 0.03
8.4: 0.43 0.05 0.01 0.01 0.11 0.00 0.00 0.02
8.6: 0.43 0.05 0.01 0.02 0.09 0.00 0.00 0.02
8.8: 0.44 0.05 0.01 0.02 0.09 0.00 0.00 0.02
9.0: 0.40 0.05 0.01 0.02 0.09 0.00 0.00 0.02
9.2: 0.40 0.05 0.01 0.02 0.08 0.00 0.00 0.02
9.4: 0.45 0.06 0.01 0.03 0.08 0.00 0.00 0.02
9.6: 0.48 0.06 0.01 0.03 0.09 0.00 0.00 0.02
9.8: 0.52 0.06 0.01 0.03 0.10 0.00 0.00 0.02
10.0: 0.52 0.07 0.01 0.03 0.11 0.00 0.00 0.02
10.2: 0.51 0.07 0.01 0.03 0.11 0.00 0.00 0.01
10.4: 0.46 0.06 0.01 0.03 0.10 0.00 0.00 0.01
10.6: 0.40 0.05 0.01 0.02 0.08 0.00 0.00 0.01

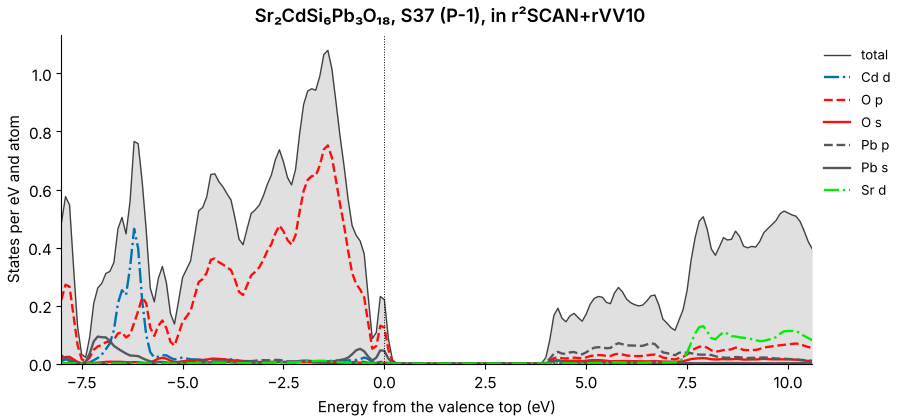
Density of states of S37, smeared by 0.1 eV. The gap on the k-mesh is 4.13 eV. The valence top has most weight on O p, and the conduction bottom on Pb p. No bands along a path were calculated for this cell of 60 atoms.

S614, an ordered state, has 60 atoms in the cell that was calculated.
Relaxed:
P-1; a 9.297, b 10.530, c 10.548, α 89.5, β 67.0, γ 67.1
Sr 2i 0.237 0.021 0.460
Sr 2i 0.405 0.640 0.189
Cd 2i 0.919 0.695 0.137
Si 2i 0.173 0.749 0.536
Si 2i 0.654 0.040 0.265
Si 2i 0.494 0.908 0.125
Si 2i 0.991 0.625 0.407
Si 2i 0.818 0.435 0.216
Si 2i 0.348 0.703 0.910
Pb 2i 0.583 0.662 0.510
Pb 2i 0.073 0.997 0.147
Pb 2i 0.231 0.319 0.168
O 2i 0.105 0.702 0.430
O 2i 0.520 0.987 0.242
O 2i 0.364 0.726 0.430
O 2i 0.199 0.756 0.067
O 2i 0.638 0.751 0.068
O 2i 0.155 0.083 0.787
O 2i 0.304 0.913 0.210
O 2i 0.429 0.897 0.573
O 2i 0.046 0.910 0.609
O 2i 0.536 0.615 0.907
O 1d 0.500 0.000 0.000
O 2i 0.663 0.163 0.170
O 2i 0.830 0.352 0.346
O 1g 0.000 0.500 0.500
O 2i 0.674 0.412 0.177
O 2i 0.005 0.370 0.086
O 2i 0.915 0.441 0.758
O 2i 0.258 0.401 0.730
O 2i 0.798 0.743 0.465
Sr has 7 or 8 O at 2.47–2.83 Å; Cd has 4 O at 2.20–2.29 Å; Si has 4 O at 1.59–1.65 Å; Pb has 4 O at 2.27–2.45 Å.
By those neighbours, the Sr polyhedra share edges with one another and form chains; no two Cd share an anion; the Si polyhedra share corners with one another and form chains; no two Pb share an anion. All the bonds between cations and anions together form a three-dimensional network.
Volume 14.38 Å³/atom. Energy +22.4 meV/atom above DFT's lowest, where the learned potential had +17.4 above its own lowest of these.
On the final k-mesh, 3×3×3, the largest force is 0.029 eV/Å.
The gap is 4.07 eV, and the smallest direct one 4.11 eV.
The valence top lies at k = (-0.333, -0.333, 0.333) in the calculated cell's axes, and is, by the weights at the k-mesh's own edge, 72% O p, 18% Pb s and 7% Pb p. Its inverse masses along x, y and z are 0.20, 0.14 and 0.23 per electron mass.
The conduction bottom lies at k = (-0.333, 0.333, 0.333) in the calculated cell's axes, and is, by the weights at the k-mesh's own edge, 34% Pb p, 20% O p, 16% O s, 13% Cd s and 5% Pb s. Its inverse masses along x, y and z are 0.91, 0.76 and 0.75 per electron mass.
The relaxation and the bands in r²SCAN+rVV10 took 3872 s on 16 CPU cores (AMD EPYC).
In our DFT code, on that code's own k-mesh, r²SCAN without rVV10 gives a gap of 4.17 eV and the hybrid with 29.9% exact exchange 6.33 eV. That share is 1/ε∞, with ε∞ = 3.34 from r²SCAN's linear response for F1-1, since this one's own ε∞ wasn't calculated. Adding the shift gives 6.24 eV.
